# Work function: KAsPo3, polymorph S1

The slabs' levels are VASP's, in r²SCAN+rVV10.

The nominal charges in KAsPo3 are K +1, As +5 and Po -2.

## Set-up

The slabs are cut from polymorph S1, as DFT relaxed it. The slabs are those of the surface energies, with the same indices.

As it is calculated here, without spin or U, the crystal is a metal, so it has a work function and no band edges. That is the energy from the Fermi level to the vacuum just outside a face.

## The (001) face

The slab has 30 atoms in 3 repeats of the crystal, and as cut is 24.4 Å thick. No thicker one was run in DFT.

This is VASP's electrostatic energy of an electron, averaged over planes, on the slab's own zero. Each pair is a height above the slab's middle in Å and the energy in eV.

```
−19.48 4.173; −18.98 4.173; −18.48 4.174; −17.98 4.174; −17.48 4.175; −16.98 4.176; −16.48 4.176; −15.98 4.177; −15.48 4.175; −14.98 4.163; −14.48 4.113; −13.98 3.928; −13.48 3.262; −12.98 1.109; −12.48 −2.258; −11.98 −4.563; −11.48 −5.618; −10.98 −2.762; −10.48 −0.774; −9.98 −1.386; −9.48 −2.540; −8.98 −2.138; −8.48 −2.786; −7.98 −1.880; −7.48 −0.656; −6.98 −1.942; −6.48 −4.833; −5.98 −4.330; −5.48 −2.539; −4.98 0.569; −4.48 2.435; −3.98 0.798; −3.48 −2.336; −2.98 −4.121; −2.48 −4.871; −1.98 −2.511; −1.48 −0.767; −0.98 −1.582; −0.48 −2.387; 0.02 −1.861; 0.52 −2.381; 1.02 −1.480; 1.52 −0.768; 2.02 −2.694; 2.52 −4.925; 3.02 −4.054; 3.52 −2.163; 4.02 0.994; 4.52 2.430; 5.02 0.371; 5.52 −2.680; 6.02 −4.385; 6.52 −4.707; 7.02 −1.733; 7.52 −0.651; 8.02 −1.958; 8.52 −2.741; 9.02 −2.133; 9.52 −2.478; 10.02 −1.272; 10.52 −0.726; 11.02 −2.878; 11.52 −5.773; 12.02 −4.523; 12.52 −2.031; 13.02 1.374; 13.52 3.373; 14.02 3.969; 14.52 4.133; 15.02 4.178; 15.52 4.189; 16.02 4.191; 16.52 4.191; 17.02 4.190; 17.52 4.189; 18.02 4.189; 18.52 4.188; 19.02 4.188; 19.52 4.188
```

The vacuum level, read 1.5 Å from the cell's edge, is 4.181 eV. It changes by 0.008 eV over the next 0.7 Å inward.

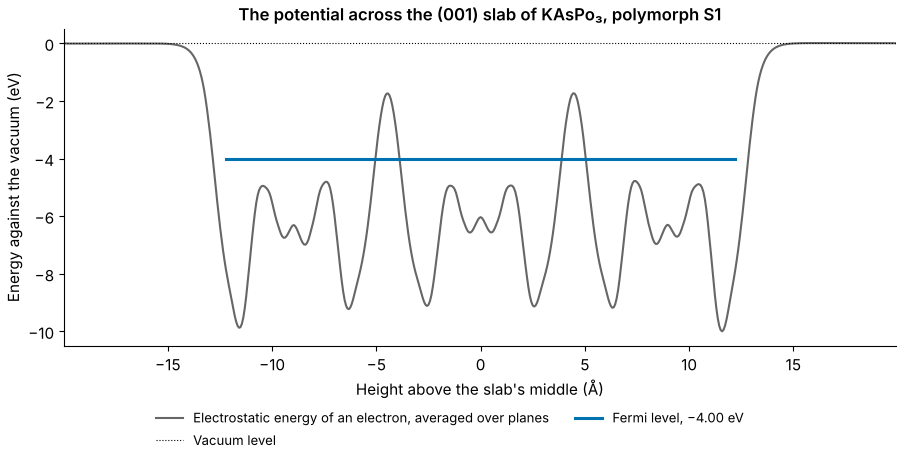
The potential across the (001) slab in r²SCAN+rVV10, with its Fermi level.

At each point of the relaxation the driver returned the mean vacuum level and the Fermi level, in eV.

| Point | Vacuum | Fermi level | Difference |
| --- | --- | --- | --- |
| 1 | 4.214 | 0.161 | 4.053 |
| 2 | 4.221 | 0.046 | 4.175 |
| 3 | 4.181 | 0.179 | 4.002 |
| 4 | 4.198 | 0.051 | 4.147 |
| 5 | 4.197 | 0.170 | 4.027 |
| 6 | 4.193 | 0.053 | 4.140 |
| 7 | 4.194 | 0.171 | 4.023 |
| 8 | 4.192 | 0.054 | 4.138 |

```
 E-fermi :   0.1788     XC(G=0):  -6.4827     alpha+bet : -6.3462
```

The slab's Fermi level is 0.179 eV, so its work function is 4.00 eV.

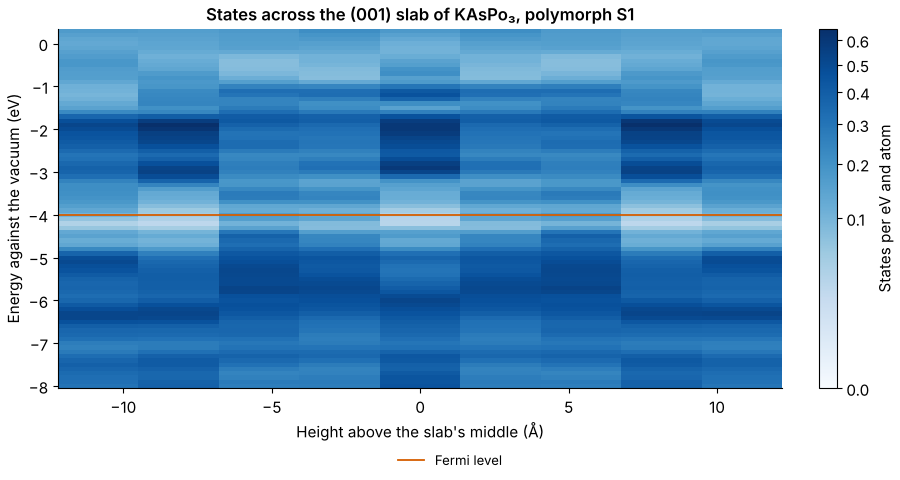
The density of states in slices across the (001) slab in r²SCAN+rVV10, counting only what lies within the atoms' spheres, with each atom shared between its two nearest slices. It comes from a 8×8×1 mesh with each level broadened by a Gaussian of 0.1 eV, so edges are blurred and a wide band can show false dips. The colour scale is stretched at its low end, so that faint states show.

## The (111) face

The slab has 40 atoms in 4 repeats of the crystal, and as cut is 20.0 Å thick. No thicker one was run in DFT.

This is VASP's electrostatic energy of an electron, averaged over planes, on the slab's own zero. Each pair is a height above the slab's middle in Å and the energy in eV.

```
−17.27 3.654; −16.77 3.654; −16.27 3.653; −15.77 3.653; −15.27 3.653; −14.77 3.653; −14.27 3.653; −13.77 3.652; −13.27 3.650; −12.77 3.643; −12.27 3.617; −11.77 3.516; −11.27 3.139; −10.77 2.040; −10.27 0.602; −9.77 −0.687; −9.27 −1.798; −8.77 −2.684; −8.27 −4.110; −7.77 −4.085; −7.27 −1.232; −6.77 −1.455; −6.27 −2.279; −5.77 −3.196; −5.27 −2.993; −4.77 −2.679; −4.27 −2.480; −3.77 −2.271; −3.27 −2.117; −2.77 −3.549; −2.27 −3.529; −1.77 −2.152; −1.27 −2.425; −0.77 −2.725; −0.27 −2.732; 0.23 −2.747; 0.73 −2.724; 1.23 −2.474; 1.73 −2.117; 2.23 −3.464; 2.73 −3.602; 3.23 −2.173; 3.73 −2.227; 4.23 −2.446; 4.73 −2.616; 5.23 −2.998; 5.73 −3.245; 6.23 −2.398; 6.73 −1.503; 7.23 −1.167; 7.73 −3.861; 8.23 −4.257; 8.73 −2.707; 9.23 −1.909; 9.73 −0.782; 10.23 0.472; 10.73 1.938; 11.23 3.085; 11.73 3.496; 12.23 3.605; 12.73 3.634; 13.23 3.641; 13.73 3.643; 14.23 3.644; 14.73 3.644; 15.23 3.645; 15.73 3.645; 16.23 3.645; 16.73 3.645; 17.23 3.645
```

The vacuum level, read 1.5 Å from the cell's edge, is 3.649 eV. It changes by 0.004 eV over the next 0.7 Å inward.

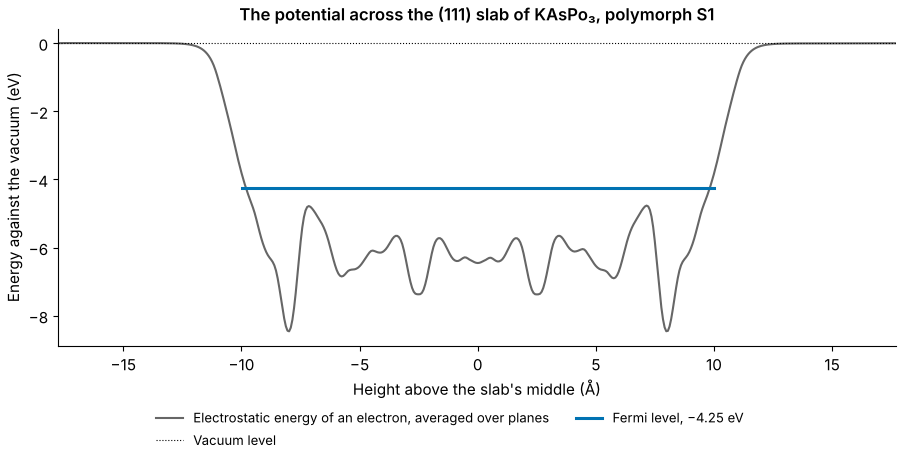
The potential across the (111) slab in r²SCAN+rVV10, with its Fermi level.

At each point of the relaxation the driver returned the mean vacuum level and the Fermi level, in eV.

| Point | Vacuum | Fermi level | Difference |
| --- | --- | --- | --- |
| 1 | 3.628 | −0.546 | 4.174 |
| 2 | 3.649 | −0.604 | 4.253 |

```
 E-fermi :  -0.6043     XC(G=0):  -5.6468     alpha+bet : -5.3787
```

The slab's Fermi level is −0.604 eV, so its work function is 4.25 eV.

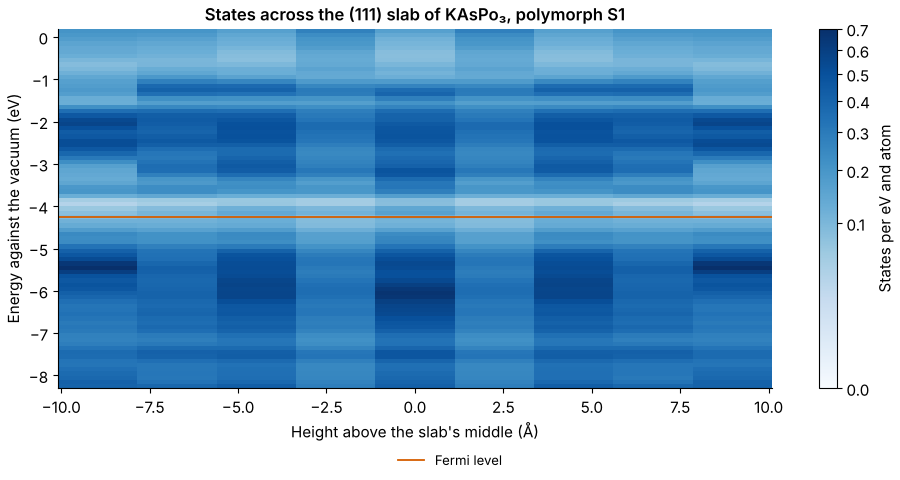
The density of states in slices across the (111) slab in r²SCAN+rVV10, counting only what lies within the atoms' spheres, with each atom shared between its two nearest slices. It comes from a 7×6×1 mesh with each level broadened by a Gaussian of 0.1 eV, so edges are blurred and a wide band can show false dips. The colour scale is stretched at its low end, so that faint states show.

## Result and limits

In r²SCAN+rVV10 the work function is 4.00 eV on (001) and 4.25 eV on (111). The faces are clean and in vacuum. Water, adsorbates or another termination add dipoles, which would move these levels. Spin–orbit coupling is left out.

Further known sources of error: the slab's atoms that were held still.
